# Thermoelectric transport: Mg5Zn8Sn5O4F28, polymorph F2

The bands are VASP's, in r²SCAN, with a Hubbard U where the polymorph has one.

The nominal charges in Mg5Zn8Sn5O4F28 are Mg +2, Zn +2, Sn +2, O -2 and F -1.

## Thermoelectric transport in Mg5Zn8Sn5O4F28 (F2)

The values are those of state F2-1, which stands for the polymorph. The bands, and any rates of scattering, are those of the calculation of the carriers.

### From the bands alone

The Seebeck coefficient S is the mean entropy that a carrier takes with it, over its charge. It depends on how the time between collisions changes with energy, and not on its size, so with few carriers, all of one kind, the bands nearly settle it. Rigid bands are filled to each doping. Two simple models show how much it hangs on the scattering: one time for all carriers, and a rate in proportion to the density of states, as sound waves give. σ/τ is the conductivity for each second of that one time. A mean S is tr(σS)/tr σ, in which each direction counts by its conductivity, so off-diagonal terms can put it outside the three entries shown. The second model's rate can turn the sign of S, which is that model's doing and no prediction. Where heat excites about as many carriers as the doping gives, electrons and holes cancel in S, which then hangs on the gap and on the ratio of their times.

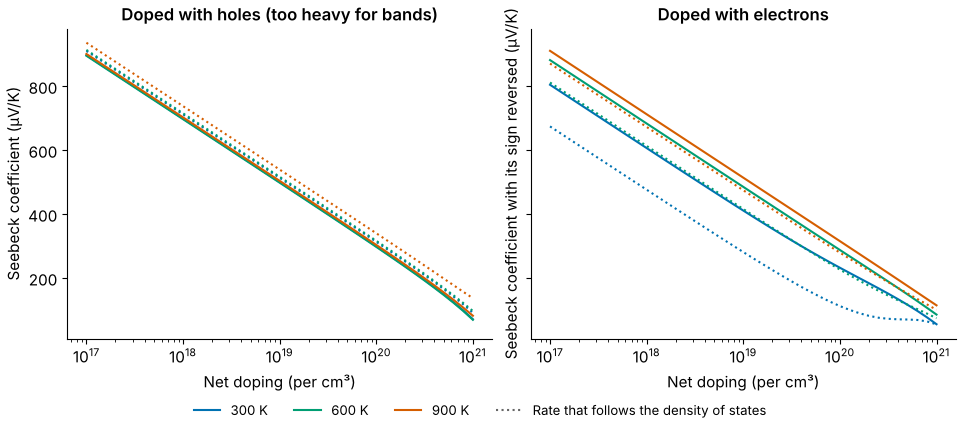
The Seebeck coefficient of Mg5Zn8Sn5O4F28 (F2) from its bands alone, for grains side by side. Solid lines give every carrier the same time between collisions, and dotted ones a rate of scattering in proportion to the density of states. Where the carriers are too heavy for bands, the values are only formal.

With holes, which are too heavy for band transport, so that these are formal values, BoltzTraP2's sums give the following, with S in μV/K:

| T (K) | Net doping per cm³ | Fermi level into the band (eV) | S xx | S yy | S zz | Mean S | Mean S in the second model | σ/τ (S/(m s)) |
| --- | --- | --- | --- | --- | --- | --- | --- | --- |
| 300 | 10¹⁷ | −0.255 | +891 | +894 | +909 | +897 | +911 | 2.09×10¹³ |
| 300 | 3×10¹⁷ | −0.226 | +796 | +799 | +814 | +802 | +816 | 6.28×10¹³ |
| 300 | 10¹⁸ | −0.195 | +693 | +695 | +710 | +699 | +712 | 2.09×10¹⁴ |
| 300 | 3×10¹⁸ | −0.167 | +598 | +601 | +615 | +604 | +618 | 6.27×10¹⁴ |
| 300 | 10¹⁹ | −0.136 | +494 | +497 | +511 | +500 | +514 | 2.09×10¹⁵ |
| 300 | 3×10¹⁹ | −0.107 | +399 | +402 | +416 | +405 | +419 | 6.23×10¹⁵ |
| 300 | 10²⁰ | −0.075 | +293 | +296 | +310 | +299 | +313 | 2.03×10¹⁶ |
| 300 | 3×10²⁰ | −0.045 | +193 | +195 | +210 | +199 | +214 | 5.74×10¹⁶ |
| 300 | 10²¹ | −0.006 | +65 | +68 | +81 | +71 | +92 | 1.48×10¹⁷ |
| 600 | 10¹⁷ | −0.522 | +892 | +894 | +901 | +896 | +914 | 1.09×10¹³ |
| 600 | 3×10¹⁷ | −0.465 | +797 | +799 | +807 | +801 | +819 | 3.28×10¹³ |
| 600 | 10¹⁸ | −0.403 | +694 | +695 | +703 | +697 | +716 | 1.09×10¹⁴ |
| 600 | 3×10¹⁸ | −0.346 | +599 | +600 | +608 | +602 | +621 | 3.28×10¹⁴ |
| 600 | 10¹⁹ | −0.284 | +495 | +496 | +504 | +498 | +517 | 1.09×10¹⁵ |
| 600 | 3×10¹⁹ | −0.227 | +400 | +401 | +409 | +403 | +422 | 3.26×10¹⁵ |
| 600 | 10²⁰ | −0.163 | +294 | +296 | +303 | +298 | +317 | 1.06×10¹⁶ |
| 600 | 3×10²⁰ | −0.103 | +194 | +195 | +203 | +197 | +218 | 2.99×10¹⁶ |
| 600 | 10²¹ | −0.026 | +66 | +67 | +75 | +69 | +97 | 7.63×10¹⁶ |
| 900 | 10¹⁷ | −0.790 | +894 | +894 | +915 | +901 | +936 | 7.47×10¹² |
| 900 | 3×10¹⁷ | −0.704 | +799 | +799 | +821 | +807 | +842 | 2.24×10¹³ |
| 900 | 10¹⁸ | −0.611 | +696 | +695 | +717 | +703 | +738 | 7.47×10¹³ |
| 900 | 3×10¹⁸ | −0.526 | +601 | +600 | +622 | +608 | +643 | 2.24×10¹⁴ |
| 900 | 10¹⁹ | −0.432 | +497 | +496 | +518 | +504 | +539 | 7.45×10¹⁴ |
| 900 | 3×10¹⁹ | −0.346 | +402 | +401 | +423 | +409 | +445 | 2.22×10¹⁵ |
| 900 | 10²⁰ | −0.251 | +296 | +296 | +318 | +304 | +340 | 7.25×10¹⁵ |
| 900 | 3×10²⁰ | −0.161 | +196 | +195 | +220 | +204 | +244 | 2.04×10¹⁶ |
| 900 | 10²¹ | −0.045 | +69 | +67 | +106 | +82 | +137 | 5.24×10¹⁶ |

With four different tenths of the k-points left out of the fit, the mean S at 300 K and 10¹⁹ holes per cm³ is +500.1, +499.8, +500.0 and +500.0.

With electrons, BoltzTraP2's sums give the following, with S in μV/K:

| T (K) | Net doping per cm³ | Fermi level into the band (eV) | S xx | S yy | S zz | Mean S | Mean S in the second model | σ/τ (S/(m s)) |
| --- | --- | --- | --- | --- | --- | --- | --- | --- |
| 300 | 10¹⁷ | −0.166 | −774 | −769 | −850 | −805 | −674 | 1.69×10¹⁵ |
| 300 | 3×10¹⁷ | −0.138 | −679 | −674 | −755 | −710 | −580 | 5.06×10¹⁵ |
| 300 | 10¹⁸ | −0.107 | −576 | −571 | −652 | −607 | −476 | 1.69×10¹⁶ |
| 300 | 3×10¹⁸ | −0.078 | −481 | −477 | −557 | −513 | −382 | 5.04×10¹⁶ |
| 300 | 10¹⁹ | −0.046 | −380 | −375 | −456 | −411 | −281 | 1.67×10¹⁷ |
| 300 | 3×10¹⁹ | −0.017 | −290 | −285 | −366 | −322 | −194 | 4.88×10¹⁷ |
| 300 | 10²⁰ | +0.019 | −199 | −193 | −271 | −232 | −112 | 1.52×10¹⁸ |
| 300 | 3×10²⁰ | +0.056 | −125 | −115 | −183 | −155 | −73 | 4.10×10¹⁸ |
| 300 | 10²¹ | +0.116 | −49 | −23 | −64 | −56 | −55 | 1.07×10¹⁹ |
| 600 | 10¹⁷ | −0.411 | −866 | −846 | −900 | −882 | −812 | 1.13×10¹⁵ |
| 600 | 3×10¹⁷ | −0.355 | −771 | −752 | −805 | −787 | −717 | 3.39×10¹⁵ |
| 600 | 10¹⁸ | −0.292 | −667 | −648 | −701 | −684 | −613 | 1.13×10¹⁶ |
| 600 | 3×10¹⁸ | −0.236 | −573 | −553 | −607 | −589 | −519 | 3.39×10¹⁶ |
| 600 | 10¹⁹ | −0.173 | −469 | −450 | −503 | −485 | −416 | 1.13×10¹⁷ |
| 600 | 3×10¹⁹ | −0.115 | −375 | −355 | −408 | −391 | −323 | 3.36×10¹⁷ |
| 600 | 10²⁰ | −0.050 | −274 | −252 | −304 | −288 | −227 | 1.09×10¹⁸ |
| 600 | 3×10²⁰ | +0.014 | −183 | −159 | −206 | −194 | −148 | 3.07×10¹⁸ |
| 600 | 10²¹ | +0.105 | −88 | −52 | −90 | −86 | −74 | 8.20×10¹⁸ |
| 900 | 10¹⁷ | −0.672 | −906 | −882 | −919 | −911 | −871 | 8.70×10¹⁴ |
| 900 | 3×10¹⁷ | −0.586 | −811 | −788 | −824 | −816 | −777 | 2.61×10¹⁵ |
| 900 | 10¹⁸ | −0.493 | −707 | −684 | −721 | −713 | −673 | 8.70×10¹⁵ |
| 900 | 3×10¹⁸ | −0.408 | −613 | −589 | −626 | −618 | −578 | 2.61×10¹⁶ |
| 900 | 10¹⁹ | −0.314 | −509 | −486 | −522 | −514 | −475 | 8.68×10¹⁶ |
| 900 | 3×10¹⁹ | −0.228 | −414 | −391 | −427 | −419 | −381 | 2.59×10¹⁷ |
| 900 | 10²⁰ | −0.132 | −311 | −287 | −323 | −316 | −280 | 8.48×10¹⁷ |
| 900 | 3×10²⁰ | −0.039 | −218 | −193 | −226 | −220 | −191 | 2.42×10¹⁸ |
| 900 | 10²¹ | +0.083 | −119 | −92 | −116 | −115 | −101 | 6.71×10¹⁸ |

With four different tenths of the k-points left out of the fit, the mean S at 300 K and 10¹⁹ electrons per cm³ is −407.1, −413.4, −412.5 and −410.6.

### Limits

The error bar on a Seebeck coefficient from the bands alone is its largest change when a tenth of the k-points is left out of the fit. That covers the sampling alone, and not the functional or the model. Spin–orbit coupling is left out of F2-1, though heavy elements make up much of a band edge in the run that relaxed the cell, so that side's mass is uncertain. No power factor is given for holes. The holes' conductivity mass is over 3 electron masses, so they would go only about an atomic spacing between collisions, and band transport doesn't describe them. No power factor is given for electrons. It would need the static permittivity and the elastic constants of this cell from DFT. The holes are so heavy that they may hop, and the Seebeck coefficient of a band then doesn't apply. The bands are taken as rigid, and as they are at 0 K. Whether the crystal can be doped so far, or survives these temperatures, isn't decided here.
